# Local structure and the atoms' vibrations: Ca2GaBr3O10, polymorph S15

The nominal charges in Ca2GaBr3O10 are Ca +2, Ga +1, Br +5 and O -2.

The phonons here are calculated in the learned interatomic potential that was used for the structure search.

Total scattering and X-ray absorption fine structure see distances between atoms, blurred by vibration. Neighbours tend to move together, so the blur is less than their separate motions would give. For two atoms joined by the unit vector d, the mean square relative displacement is σ² = d·U₁·d + d·U₂·d − 2⟨(d·u₁)(d·u₂)⟩, where U is an atom's own mean square displacement and the last term is summed over all the phonons with their phases.

## Polymorph S15

The phonons are the learned potential's, from a supercell of 2048 atoms and a mesh of 8×6×4 wave vectors. Distances are those of its static structure, with no thermal expansion.

### Near contacts

Each row is a set of contacts that symmetry makes equal, in the first shell of its two elements. Two elements are listed if their shortest distance is within 1.25 times the larger of their nearest-neighbour distances. A shell ends at the widest gap in their distances that begins within 1.35 times the shortest. σ² is in Å². The last column is the share of the two atoms' separate motion at 300 K that their moving together removes.

| Pair | Length (Å) | In the primitive cell | σ² at 20 K | σ² at 100 K | σ² at 200 K | σ² at 300 K | σ² at 450 K | σ² at 600 K | Correlation |
| --- | --- | --- | --- | --- | --- | --- | --- | --- | --- |
| O–O | 1.205 | 1 | 0.0013 | 0.0013 | 0.0013 | 0.0013 | 0.0013 | 0.0014 | 100% |
| O–O | 1.205 | 1 | 0.0013 | 0.0013 | 0.0013 | 0.0013 | 0.0013 | 0.0014 | 100% |
| O–O | 1.206 | 1 | 0.0013 | 0.0013 | 0.0013 | 0.0013 | 0.0013 | 0.0014 | 100% |
| O–O | 1.206 | 1 | 0.0013 | 0.0013 | 0.0013 | 0.0013 | 0.0013 | 0.0014 | 100% |
| O–O | 1.206 | 1 | 0.0013 | 0.0013 | 0.0013 | 0.0013 | 0.0013 | 0.0014 | 100% |
| O–O | 1.206 | 1 | 0.0013 | 0.0013 | 0.0013 | 0.0013 | 0.0013 | 0.0014 | 100% |
| O–O | 1.206 | 1 | 0.0013 | 0.0013 | 0.0013 | 0.0013 | 0.0013 | 0.0014 | 99% |
| O–O | 1.206 | 1 | 0.0013 | 0.0013 | 0.0013 | 0.0013 | 0.0013 | 0.0014 | 100% |
| O–O | 1.206 | 1 | 0.0013 | 0.0013 | 0.0013 | 0.0013 | 0.0013 | 0.0014 | 100% |
| O–O | 1.206 | 1 | 0.0013 | 0.0013 | 0.0013 | 0.0013 | 0.0013 | 0.0014 | 100% |
| O–O | 1.206 | 1 | 0.0013 | 0.0013 | 0.0013 | 0.0013 | 0.0013 | 0.0014 | 100% |
| O–O | 1.206 | 1 | 0.0013 | 0.0013 | 0.0013 | 0.0013 | 0.0013 | 0.0014 | 99% |
| O–O | 1.207 | 1 | 0.0013 | 0.0013 | 0.0013 | 0.0013 | 0.0013 | 0.0014 | 100% |
| O–O | 1.207 | 1 | 0.0013 | 0.0013 | 0.0013 | 0.0013 | 0.0013 | 0.0014 | 100% |
| O–O | 1.207 | 1 | 0.0013 | 0.0013 | 0.0013 | 0.0013 | 0.0013 | 0.0014 | 100% |
| O–O | 1.207 | 1 | 0.0013 | 0.0013 | 0.0013 | 0.0013 | 0.0013 | 0.0014 | 100% |
| Ca–O | 2.276 | 1 | 0.0039 | 0.0041 | 0.0050 | 0.0063 | 0.0085 | 0.0109 | 85% |
| Ca–O | 2.276 | 1 | 0.0039 | 0.0041 | 0.0050 | 0.0063 | 0.0085 | 0.0109 | 85% |
| Ca–O | 2.277 | 1 | 0.0039 | 0.0042 | 0.0050 | 0.0063 | 0.0086 | 0.0110 | 86% |
| Ca–O | 2.277 | 1 | 0.0039 | 0.0042 | 0.0050 | 0.0063 | 0.0086 | 0.0110 | 86% |
| Ca–O | 2.291 | 1 | 0.0040 | 0.0043 | 0.0054 | 0.0070 | 0.0096 | 0.0123 | 81% |
| Ca–O | 2.291 | 1 | 0.0040 | 0.0043 | 0.0054 | 0.0070 | 0.0096 | 0.0123 | 81% |
| Ca–O | 2.292 | 1 | 0.0040 | 0.0043 | 0.0055 | 0.0070 | 0.0096 | 0.0124 | 81% |
| Ca–O | 2.292 | 1 | 0.0040 | 0.0043 | 0.0055 | 0.0070 | 0.0096 | 0.0124 | 81% |
| Ca–O | 2.316 | 1 | 0.0042 | 0.0045 | 0.0057 | 0.0072 | 0.0099 | 0.0128 | 81% |
| Ca–O | 2.316 | 1 | 0.0042 | 0.0045 | 0.0056 | 0.0072 | 0.0099 | 0.0128 | 81% |
| Ca–O | 2.317 | 1 | 0.0043 | 0.0046 | 0.0057 | 0.0073 | 0.0100 | 0.0129 | 81% |
| Ca–O | 2.317 | 1 | 0.0043 | 0.0046 | 0.0057 | 0.0073 | 0.0100 | 0.0129 | 81% |
| Ca–O | 2.346 | 1 | 0.0041 | 0.0045 | 0.0057 | 0.0074 | 0.0102 | 0.0131 | 82% |
| Ca–O | 2.346 | 1 | 0.0041 | 0.0045 | 0.0057 | 0.0074 | 0.0102 | 0.0132 | 82% |
| Ca–O | 2.348 | 1 | 0.0042 | 0.0045 | 0.0058 | 0.0074 | 0.0103 | 0.0132 | 81% |
| Ca–O | 2.348 | 1 | 0.0042 | 0.0045 | 0.0058 | 0.0074 | 0.0102 | 0.0132 | 82% |
| Ca–O | 2.511 | 1 | 0.0061 | 0.0070 | 0.0098 | 0.0134 | 0.0191 | 0.0251 | 63% |
| Ca–O | 2.511 | 1 | 0.0061 | 0.0070 | 0.0098 | 0.0134 | 0.0191 | 0.0251 | 63% |
| Ca–O | 2.513 | 1 | 0.0061 | 0.0070 | 0.0099 | 0.0135 | 0.0193 | 0.0253 | 62% |
| Ca–O | 2.513 | 1 | 0.0061 | 0.0070 | 0.0099 | 0.0135 | 0.0193 | 0.0253 | 62% |
| Ca–O | 2.920 | 1 | 0.0151 | 0.0358 | 0.0674 | 0.0999 | 0.1489 | 0.1981 | 24% |
| Ca–O | 2.920 | 1 | 0.0151 | 0.0355 | 0.0669 | 0.0990 | 0.1477 | 0.1965 | 24% |
| Ga–O | 1.817 | 1 | 0.0020 | 0.0020 | 0.0021 | 0.0023 | 0.0028 | 0.0033 | 91% |
| Ga–O | 1.817 | 1 | 0.0020 | 0.0020 | 0.0021 | 0.0023 | 0.0028 | 0.0033 | 91% |
| Ga–O | 1.817 | 1 | 0.0020 | 0.0020 | 0.0021 | 0.0023 | 0.0028 | 0.0033 | 91% |
| Ga–O | 1.817 | 1 | 0.0020 | 0.0020 | 0.0021 | 0.0023 | 0.0028 | 0.0033 | 91% |
| Ga–O | 1.841 | 1 | 0.0021 | 0.0021 | 0.0022 | 0.0025 | 0.0031 | 0.0037 | 89% |
| Ga–O | 1.841 | 1 | 0.0021 | 0.0021 | 0.0022 | 0.0025 | 0.0031 | 0.0037 | 89% |
| Ga–O | 1.841 | 1 | 0.0021 | 0.0021 | 0.0022 | 0.0025 | 0.0031 | 0.0037 | 89% |
| Ga–O | 1.841 | 1 | 0.0021 | 0.0021 | 0.0022 | 0.0025 | 0.0031 | 0.0037 | 89% |
| Ga–O | 1.875 | 1 | 0.0023 | 0.0023 | 0.0025 | 0.0029 | 0.0036 | 0.0044 | 87% |
| Ga–O | 1.875 | 1 | 0.0023 | 0.0023 | 0.0025 | 0.0029 | 0.0036 | 0.0044 | 87% |
| Ga–O | 1.876 | 1 | 0.0023 | 0.0023 | 0.0025 | 0.0029 | 0.0036 | 0.0044 | 88% |
| Ga–O | 1.876 | 1 | 0.0023 | 0.0023 | 0.0025 | 0.0029 | 0.0036 | 0.0044 | 88% |
| Ca–Br | 2.782 | 1 | 0.0029 | 0.0033 | 0.0048 | 0.0066 | 0.0095 | 0.0125 | 72% |
| Ca–Br | 2.782 | 1 | 0.0029 | 0.0033 | 0.0048 | 0.0066 | 0.0095 | 0.0125 | 72% |
| Ca–Br | 2.912 | 1 | 0.0034 | 0.0044 | 0.0068 | 0.0096 | 0.0140 | 0.0185 | 63% |
| Ca–Br | 2.912 | 1 | 0.0034 | 0.0044 | 0.0068 | 0.0096 | 0.0140 | 0.0185 | 62% |
| Ca–Br | 2.955 | 1 | 0.0038 | 0.0050 | 0.0080 | 0.0114 | 0.0168 | 0.0221 | 66% |
| Ca–Br | 2.955 | 1 | 0.0038 | 0.0050 | 0.0080 | 0.0114 | 0.0168 | 0.0221 | 66% |
| Ca–Br | 2.962 | 1 | 0.0036 | 0.0048 | 0.0077 | 0.0110 | 0.0161 | 0.0213 | 66% |
| Ca–Br | 2.962 | 1 | 0.0036 | 0.0048 | 0.0077 | 0.0110 | 0.0161 | 0.0213 | 66% |
| Ca–Br | 2.964 | 1 | 0.0036 | 0.0049 | 0.0078 | 0.0111 | 0.0162 | 0.0215 | 66% |
| Ca–Br | 2.964 | 1 | 0.0036 | 0.0049 | 0.0078 | 0.0111 | 0.0162 | 0.0215 | 66% |
| Ca–Br | 2.984 | 1 | 0.0042 | 0.0062 | 0.0103 | 0.0149 | 0.0219 | 0.0291 | 76% |
| Ca–Br | 2.984 | 1 | 0.0042 | 0.0062 | 0.0103 | 0.0149 | 0.0219 | 0.0290 | 76% |
| Ca–Br | 3.001 | 1 | 0.0038 | 0.0054 | 0.0090 | 0.0128 | 0.0188 | 0.0249 | 67% |
| Ca–Br | 3.001 | 1 | 0.0038 | 0.0054 | 0.0090 | 0.0128 | 0.0189 | 0.0250 | 67% |
| Ca–Br | 3.002 | 1 | 0.0039 | 0.0055 | 0.0091 | 0.0130 | 0.0191 | 0.0253 | 61% |
| Ca–Br | 3.002 | 1 | 0.0039 | 0.0055 | 0.0091 | 0.0130 | 0.0191 | 0.0253 | 61% |
| Ca–Br | 3.004 | 1 | 0.0039 | 0.0056 | 0.0093 | 0.0133 | 0.0195 | 0.0258 | 67% |
| Ca–Br | 3.004 | 1 | 0.0039 | 0.0056 | 0.0092 | 0.0133 | 0.0195 | 0.0258 | 67% |
| Ca–Br | 3.006 | 1 | 0.0039 | 0.0056 | 0.0092 | 0.0132 | 0.0195 | 0.0257 | 61% |
| Ca–Br | 3.006 | 1 | 0.0039 | 0.0056 | 0.0092 | 0.0132 | 0.0194 | 0.0257 | 61% |
| Ca–Br | 3.028 | 1 | 0.0044 | 0.0063 | 0.0105 | 0.0152 | 0.0224 | 0.0296 | 65% |
| Ca–Br | 3.028 | 1 | 0.0044 | 0.0063 | 0.0105 | 0.0152 | 0.0224 | 0.0296 | 65% |
| Ca–Br | 3.034 | 1 | 0.0044 | 0.0064 | 0.0108 | 0.0155 | 0.0229 | 0.0303 | 64% |
| Ca–Br | 3.034 | 1 | 0.0044 | 0.0064 | 0.0108 | 0.0155 | 0.0229 | 0.0303 | 64% |
| Ca–Br | 3.071 | 1 | 0.0044 | 0.0069 | 0.0117 | 0.0170 | 0.0251 | 0.0332 | 50% |
| Ca–Br | 3.071 | 1 | 0.0044 | 0.0068 | 0.0117 | 0.0170 | 0.0250 | 0.0332 | 50% |
| Ca–Br | 3.097 | 1 | 0.0049 | 0.0078 | 0.0136 | 0.0197 | 0.0292 | 0.0387 | 52% |
| Ca–Br | 3.097 | 1 | 0.0049 | 0.0078 | 0.0136 | 0.0197 | 0.0292 | 0.0388 | 52% |
| Ca–Br | 3.098 | 1 | 0.0049 | 0.0078 | 0.0135 | 0.0197 | 0.0291 | 0.0386 | 52% |
| Ca–Br | 3.098 | 1 | 0.0049 | 0.0078 | 0.0135 | 0.0197 | 0.0291 | 0.0386 | 52% |
| Ca–Br | 3.174 | 1 | 0.0051 | 0.0090 | 0.0159 | 0.0233 | 0.0345 | 0.0458 | 41% |
| Ca–Br | 3.174 | 1 | 0.0051 | 0.0090 | 0.0159 | 0.0233 | 0.0345 | 0.0459 | 41% |
| Ca–Br | 3.175 | 1 | 0.0051 | 0.0090 | 0.0160 | 0.0234 | 0.0346 | 0.0460 | 41% |
| Ca–Br | 3.175 | 1 | 0.0051 | 0.0090 | 0.0160 | 0.0234 | 0.0346 | 0.0460 | 41% |
| Ca–Br | 3.697 | 1 | 0.0093 | 0.0247 | 0.0474 | 0.0704 | 0.1052 | 0.1401 | 6% |
| Ca–Br | 3.697 | 1 | 0.0093 | 0.0248 | 0.0474 | 0.0705 | 0.1053 | 0.1402 | 5% |
| Ca–Br | 3.705 | 1 | 0.0093 | 0.0249 | 0.0476 | 0.0708 | 0.1057 | 0.1408 | 6% |
| Ca–Br | 3.705 | 1 | 0.0093 | 0.0248 | 0.0475 | 0.0707 | 0.1056 | 0.1406 | 6% |
| Ga–Br | 2.354 | 1 | 0.0017 | 0.0019 | 0.0025 | 0.0034 | 0.0047 | 0.0062 | 95% |
| Ga–Br | 2.354 | 1 | 0.0017 | 0.0019 | 0.0025 | 0.0034 | 0.0047 | 0.0062 | 95% |
| Ga–Br | 2.355 | 1 | 0.0017 | 0.0019 | 0.0025 | 0.0033 | 0.0047 | 0.0062 | 94% |
| Ga–Br | 2.355 | 1 | 0.0017 | 0.0019 | 0.0025 | 0.0033 | 0.0047 | 0.0062 | 94% |

Where a shell is narrow, a measurement sees its thermal σ² and the static variance of its lengths added together. By kind, and split at any gap of over 0.2 Å, these are:

| Pair | Contacts in the primitive cell | Mean length (Å) | Static variance (Å²) | Thermal σ² at 20 K (Å²) | At 300 K | Range of lengths (Å) | Range of σ² at 300 K |
| --- | --- | --- | --- | --- | --- | --- | --- |
| O–O | 16 | 1.206 | 0.0000 | 0.0013 | 0.0013 | 1.205 to 1.207 | 0.0013 to 0.0013 |
| Ca–O from 2.28 Å | 20 | 2.349 | 0.0072 | 0.0045 | 0.0083 | 2.276 to 2.513 | 0.0063 to 0.0135 |
| Ca–O from 2.92 Å | 2 | 2.920 | 0.0000 | 0.0151 | 0.0995 | 2.920 to 2.920 | 0.0990 to 0.0999 |
| Ga–O | 12 | 1.845 | 0.0006 | 0.0021 | 0.0026 | 1.817 to 1.876 | 0.0023 to 0.0029 |
| Ca–Br from 2.78 Å | 34 | 3.015 | 0.0084 | 0.0041 | 0.0148 | 2.782 to 3.175 | 0.0066 to 0.0234 |
| Ca–Br from 3.70 Å | 4 | 3.701 | 0.0000 | 0.0093 | 0.0706 | 3.697 to 3.705 | 0.0704 to 0.0708 |
| Ga–Br | 4 | 2.355 | 0.0000 | 0.0017 | 0.0034 | 2.354 to 2.355 | 0.0033 to 0.0034 |

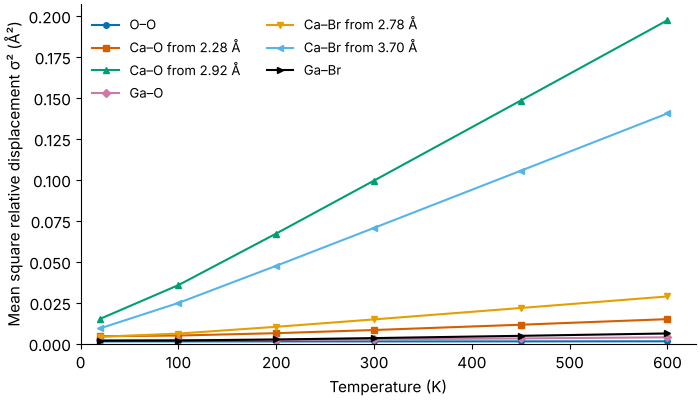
The mean σ² of each kind of near contact in S15. A stiff bond has a small value that rises slowly.

### Pair distribution

Every pair within 13.5 Å adds a Gaussian of variance σ² at its distance. With ρᵢⱼ(r) the pairs of two elements per Å and per atom, each counted from both of its atoms, ρ the atoms per Å³ and w an element's weight, G(r) = Σ wᵢ·wⱼ·ρᵢⱼ(r)/(⟨w⟩²·r) − 4πr·ρ. Here ρ = 1/21.064. For X-rays w is taken as the atomic number, and for neutrons it is the natural element's scattering length in pymatgen's table. At 300 K, in 1/Å²:

| r (Å) | X-rays | neutrons |
| --- | --- | --- |
| 1.20 | 0.42 | 3.61 |
| 1.30 | −0.73 | −0.59 |
| 1.40 | −0.82 | −0.79 |
| 1.50 | −0.88 | −0.84 |
| 1.60 | −0.93 | −0.88 |
| 1.70 | −0.94 | −0.87 |
| 1.80 | 0.05 | 0.39 |
| 1.90 | −0.29 | −0.01 |
| 2.00 | −1.11 | −0.98 |
| 2.10 | −1.15 | −0.98 |
| 2.20 | −0.87 | −0.63 |
| 2.30 | 0.39 | 0.11 |
| 2.40 | 0.24 | −0.10 |
| 2.50 | −1.09 | −0.70 |
| 2.60 | −1.20 | −0.73 |
| 2.70 | −0.96 | −0.53 |
| 2.80 | −0.19 | 0.05 |
| 2.90 | 0.88 | 0.44 |
| 3.00 | 1.71 | 0.67 |
| 3.10 | 1.97 | 0.99 |
| 3.20 | 1.57 | 1.11 |
| 3.30 | 1.12 | 0.98 |
| 3.40 | 0.94 | 0.75 |
| 3.50 | 0.84 | 0.63 |
| 3.60 | 1.52 | 0.82 |
| 3.70 | 1.99 | 0.81 |
| 3.80 | 1.74 | 0.53 |
| 3.90 | 1.06 | 0.21 |
| 4.00 | 0.36 | −0.02 |
| 4.10 | −0.22 | −0.25 |
| 4.20 | −0.59 | −0.45 |
| 4.30 | −0.80 | −0.62 |
| 4.40 | −0.96 | −0.77 |
| 4.50 | −0.88 | −0.68 |
| 4.60 | −0.58 | −0.40 |
| 4.70 | −0.36 | −0.35 |
| 4.80 | −0.15 | −0.31 |
| 4.90 | −0.07 | −0.22 |
| 5.00 | −0.13 | −0.20 |
| 5.10 | 0.19 | −0.12 |
| 5.20 | 0.86 | 0.09 |
| 5.30 | 1.23 | 0.21 |
| 5.40 | 1.31 | 0.27 |
| 5.50 | 1.04 | 0.24 |
| 5.60 | 0.27 | 0.03 |
| 5.70 | −0.24 | −0.13 |
| 5.80 | 0.05 | 0.00 |
| 5.90 | 0.85 | 0.31 |
| 6.00 | 1.37 | 0.48 |
| 6.10 | 1.32 | 0.47 |
| 6.20 | 0.89 | 0.34 |
| 6.30 | 0.25 | 0.12 |
| 6.40 | −0.25 | −0.01 |
| 6.50 | −0.41 | −0.01 |
| 6.60 | −0.23 | 0.05 |
| 6.70 | 0.10 | 0.16 |
| 6.80 | 0.12 | 0.17 |
| 6.90 | −0.22 | −0.02 |
| 7.00 | −0.50 | −0.17 |
| 7.10 | −0.63 | −0.22 |
| 7.20 | −0.74 | −0.29 |
| 7.30 | −0.77 | −0.35 |
| 7.40 | −0.66 | −0.36 |
| 7.50 | −0.52 | −0.37 |
| 7.60 | −0.38 | −0.35 |
| 7.70 | −0.21 | −0.25 |
| 7.80 | −0.03 | −0.16 |
| 7.90 | 0.18 | −0.09 |
| 8.00 | 0.38 | 0.00 |

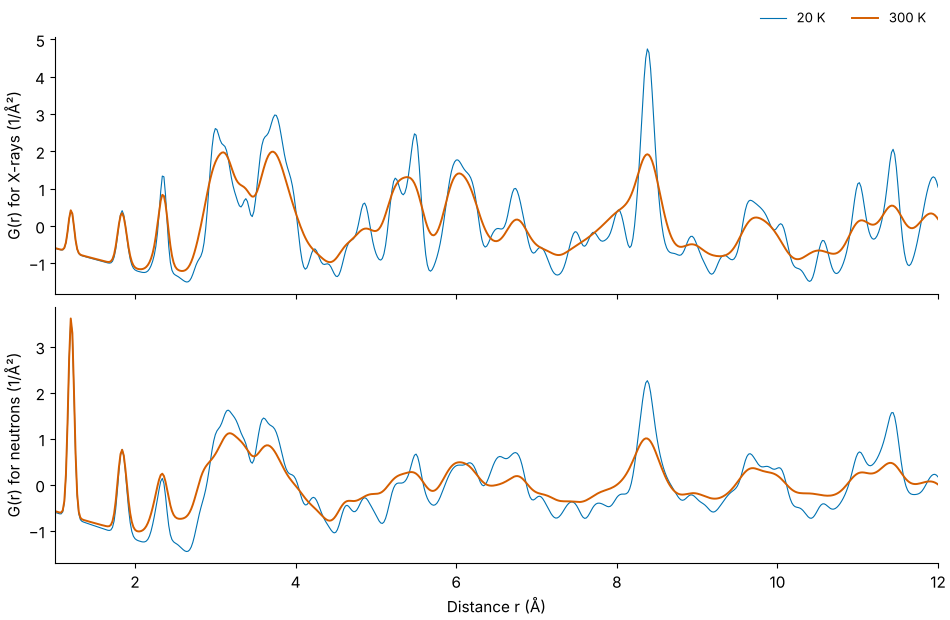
The reduced pair distribution function of S15 at 20 and 300 K, weighted for X-rays and for neutrons. The peaks' widths come from harmonic vibration alone, with no instrument's blur.

### Kinetic energies and isotopes

An atom's kinetic energy K is half of its share of every mode's energy, and its mean force constant is its mass times its mean square angular frequency. K exceeds the classical 3kT/2 by an amount that, when hot, goes as the force constant over the mass, so among one element's sites the stiffest draws the heavy isotopes most. Modes too soft to count elsewhere are given their classical energy here. For a nominal isotope one unit heavier than the element's mean mass m, whether or not it has one, ln β = (K/kT − 3/2)/(m + 1), to first order in the mass. For the first site below at 300 K that is (57.361/25.852 − 1.5)/(16.00 + 1) = 42.29×10⁻³. Between two phases at equilibrium the difference of their 1000 ln β is the vibrational part of the fractionation, per thousand. In the heaviest elements the nucleus's size matters more.

| Element | Atoms | Nearest neighbour (Å) | K at 20 K (meV) | K at 300 K | K at 600 K | Force constant (N/m) | 1000 ln β at 300 K | At 600 K |
| --- | --- | --- | --- | --- | --- | --- | --- | --- |
| O | 1 | 1.206 | 29.795 | 57.361 | 90.614 | 404 | 42.29 | 14.86 |
| O | 1 | 1.206 | 28.576 | 57.216 | 90.538 | 402 | 41.96 | 14.77 |
| O | 1 | 1.205 | 31.036 | 57.607 | 90.772 | 409 | 42.85 | 15.04 |
| O | 1 | 1.207 | 30.158 | 57.381 | 90.613 | 404 | 42.33 | 14.86 |
| O | 1 | 1.206 | 29.607 | 57.335 | 90.599 | 404 | 42.23 | 14.84 |
| O | 1 | 1.207 | 29.625 | 57.331 | 90.591 | 403 | 42.22 | 14.83 |
| O | 1 | 1.206 | 28.575 | 57.226 | 90.546 | 402 | 41.98 | 14.78 |
| O | 1 | 1.206 | 29.481 | 57.303 | 90.581 | 403 | 42.15 | 14.82 |
| O | 1 | 1.207 | 29.369 | 57.291 | 90.570 | 403 | 42.13 | 14.81 |
| O | 1 | 1.205 | 29.526 | 57.376 | 90.646 | 406 | 42.32 | 14.89 |
| O | 1 | 1.206 | 30.195 | 57.423 | 90.647 | 405 | 42.43 | 14.89 |
| O | 1 | 1.206 | 29.461 | 57.300 | 90.579 | 403 | 42.15 | 14.82 |
| O | 1 | 1.206 | 29.287 | 57.314 | 90.594 | 404 | 42.18 | 14.83 |
| O | 1 | 1.206 | 29.149 | 57.295 | 90.582 | 403 | 42.14 | 14.82 |
| O | 1 | 1.206 | 29.075 | 57.274 | 90.568 | 403 | 42.09 | 14.80 |
| O | 1 | 1.207 | 28.664 | 57.194 | 90.517 | 401 | 41.91 | 14.75 |
| O | 1 | 1.841 | 42.540 | 55.157 | 86.557 | 237 | 37.27 | 10.24 |
| O | 1 | 1.817 | 41.370 | 53.865 | 85.722 | 213 | 34.33 | 9.29 |
| O | 1 | 1.841 | 42.553 | 55.157 | 86.556 | 237 | 37.27 | 10.24 |
| O | 1 | 1.817 | 41.352 | 53.854 | 85.716 | 213 | 34.31 | 9.28 |
| O | 1 | 1.206 | 29.795 | 57.361 | 90.614 | 404 | 42.29 | 14.86 |
| O | 1 | 1.206 | 28.582 | 57.216 | 90.538 | 402 | 41.96 | 14.77 |
| O | 1 | 1.205 | 31.035 | 57.608 | 90.772 | 409 | 42.85 | 15.04 |
| O | 1 | 1.207 | 30.159 | 57.381 | 90.613 | 404 | 42.33 | 14.86 |
| O | 1 | 1.206 | 29.605 | 57.335 | 90.599 | 404 | 42.23 | 14.84 |
| O | 1 | 1.207 | 29.626 | 57.331 | 90.591 | 403 | 42.22 | 14.83 |
| O | 1 | 1.206 | 28.572 | 57.226 | 90.546 | 402 | 41.98 | 14.78 |
| O | 1 | 1.206 | 29.479 | 57.302 | 90.581 | 403 | 42.15 | 14.82 |
| O | 1 | 1.207 | 29.365 | 57.291 | 90.570 | 403 | 42.13 | 14.81 |
| O | 1 | 1.205 | 29.522 | 57.376 | 90.646 | 406 | 42.32 | 14.89 |
| O | 1 | 1.206 | 30.197 | 57.423 | 90.647 | 405 | 42.43 | 14.89 |
| O | 1 | 1.206 | 29.464 | 57.301 | 90.579 | 403 | 42.15 | 14.82 |
| O | 1 | 1.206 | 29.289 | 57.315 | 90.595 | 404 | 42.18 | 14.83 |
| O | 1 | 1.206 | 29.151 | 57.295 | 90.583 | 403 | 42.14 | 14.82 |
| O | 1 | 1.206 | 29.074 | 57.274 | 90.568 | 403 | 42.09 | 14.80 |
| O | 1 | 1.207 | 28.665 | 57.193 | 90.517 | 401 | 41.90 | 14.75 |
| O | 1 | 1.841 | 42.540 | 55.157 | 86.557 | 237 | 37.27 | 10.24 |
| O | 1 | 1.817 | 41.368 | 53.864 | 85.721 | 213 | 34.33 | 9.29 |
| O | 1 | 1.841 | 42.553 | 55.157 | 86.556 | 237 | 37.27 | 10.24 |
| O | 1 | 1.817 | 41.353 | 53.855 | 85.716 | 213 | 34.31 | 9.28 |
| Ca | 1 | 2.291 | 18.795 | 42.126 | 79.264 | 109 | 3.15 | 0.80 |
| Ca | 1 | 2.317 | 17.794 | 41.853 | 79.124 | 100 | 2.90 | 0.74 |
| Ca | 1 | 2.276 | 19.751 | 42.479 | 79.448 | 121 | 3.49 | 0.89 |
| Ca | 1 | 2.316 | 17.838 | 41.867 | 79.131 | 101 | 2.91 | 0.74 |
| Ca | 1 | 2.291 | 18.795 | 42.126 | 79.264 | 109 | 3.15 | 0.80 |
| Ca | 1 | 2.317 | 17.794 | 41.853 | 79.124 | 100 | 2.90 | 0.74 |
| Ca | 1 | 2.276 | 19.751 | 42.479 | 79.448 | 121 | 3.49 | 0.89 |
| Ca | 1 | 2.316 | 17.838 | 41.867 | 79.131 | 101 | 2.91 | 0.74 |
| Ga | 1 | 1.817 | 22.568 | 44.506 | 80.590 | 343 | 3.13 | 0.83 |
| Ga | 1 | 1.817 | 22.554 | 44.497 | 80.585 | 342 | 3.13 | 0.83 |
| Ga | 1 | 1.817 | 22.568 | 44.506 | 80.590 | 343 | 3.13 | 0.83 |
| Ga | 1 | 1.817 | 22.554 | 44.498 | 80.585 | 342 | 3.13 | 0.83 |
| Br | 1 | 2.355 | 9.758 | 39.944 | 78.147 | 75 | 0.56 | 0.14 |
| Br | 1 | 2.955 | 9.656 | 39.659 | 77.999 | 56 | 0.42 | 0.11 |
| Br | 1 | 3.006 | 8.940 | 39.536 | 77.937 | 48 | 0.36 | 0.09 |
| Br | 1 | 3.002 | 8.989 | 39.546 | 77.942 | 49 | 0.37 | 0.09 |
| Br | 1 | 2.354 | 9.868 | 39.967 | 78.159 | 77 | 0.57 | 0.14 |
| Br | 1 | 2.782 | 9.158 | 39.767 | 78.056 | 64 | 0.47 | 0.12 |
| Br | 1 | 2.355 | 9.758 | 39.944 | 78.148 | 75 | 0.56 | 0.14 |
| Br | 1 | 2.955 | 9.656 | 39.659 | 77.999 | 56 | 0.42 | 0.11 |
| Br | 1 | 3.006 | 8.941 | 39.536 | 77.937 | 48 | 0.36 | 0.09 |
| Br | 1 | 3.002 | 8.989 | 39.546 | 77.942 | 49 | 0.37 | 0.09 |
| Br | 1 | 2.354 | 9.869 | 39.968 | 78.159 | 77 | 0.57 | 0.14 |
| Br | 1 | 2.782 | 9.158 | 39.767 | 78.056 | 64 | 0.47 | 0.12 |

## Limits

As a test, six supercells were drawn from the harmonic phonons' own distribution of displacements, with zero-point motion. This is the rms force that the harmonic constants miss in them, as a share of the whole, at the first of 100, 300 and 600 K where it passes 40%. The test's supercell is smaller than the phonons', and has harmonic constants of its own. A large share need not shift an element's mean frequency much.

| T (K) | All atoms of S15 | O | Ca | Ga | Br |
| --- | --- | --- | --- | --- | --- |
| 100 | 101% | 102% | 20% | 20% | 24% |

The motion is harmonic, so the peaks are symmetric. These values have no error bar of their own. The potential has no spins, so magnetic order, its heat capacity and its coupling to the lattice are left out. In S15 101% of the rms force at 100 K isn't harmonic, so its values at that temperature and above are rough. No separate long-range electric term is added to the phonons, so the splitting of longitudinal from transverse optical modes is missing at Γ and rough near it.
